# Polymorphs under pressure: Rb9Ca5Sn4H27, polymorph S10

DFT here is VASP in r²SCAN+rVV10.

The nominal charges in Rb9Ca5Sn4H27 are Rb +1, Ca +2, Sn +2 and H -1.

## The polymorphs of Rb9Ca5Sn4H27 under pressure

Pressure favours the denser polymorph, since its free energy rises at a rate equal to its volume. All are counted from S10, which has the lowest free energy at 300 K among those calculated in DFT, though it need not have the lowest static energy. To first order, one that lies ΔF above it and differs in volume by ΔV overtakes it at P = −ΔF/ΔV, where one GPa times one Å³ is 6.2415 meV. The static energy ΔE gives a second estimate, without vibrations or the orderings' entropy.

No new runs are needed for this. A static energy is that of the polymorph's lowest state, as it was relaxed for the ranking in r²SCAN+rVV10, with no spin–orbit coupling, and a volume is the mean over its states by their shares at 300 K. The free energies are those of the polymorphs' ranking, which adds the learned potential's harmonic vibrations and the orderings' entropy to DFT's energies. A relaxation settles a volume only roughly, so a ΔV within a chosen 0.5%, here 0.099 Å³/atom, is taken to leave the crossing unresolved.

| polymorph | volume (Å³/atom) | ΔV (Å³/atom) | ΔF at 300 K (meV/atom) | static ΔE (meV/atom) | crossing at 300 K (GPa) | static crossing (GPa) |
| --- | --- | --- | --- | --- | --- | --- |
| S10 | 19.863 | 0.000 | 0.00 | 0.00 | — | — |
| S6 | 19.818 | -0.045 | +0.10 | -0.25 | unresolved | unresolved |
| F1 | 19.895 | +0.032 | +0.34 | -0.57 | unresolved | unresolved |
| S12 | 19.878 | +0.015 | +0.46 | +0.45 | unresolved | unresolved |
| S5 | 19.902 | +0.039 | +0.99 | +0.05 | unresolved | unresolved |
| S3 | 19.856 | -0.007 | +1.04 | -0.19 | unresolved | unresolved |
| S8 | 19.803 | -0.060 | +1.08 | +0.18 | unresolved | unresolved |
| S4 | 19.897 | +0.034 | +1.18 | -0.01 | unresolved | unresolved |
| S7 | 20.003 | +0.140 | +1.67 | +0.54 | none | none |
| S67 | 20.118 | +0.255 | +1.82 | +2.38 | none | none |
| S29 | 20.051 | +0.188 | +1.98 | +1.96 | none | none |
| S52 | 19.825 | -0.038 | +2.11 | +1.43 | unresolved | unresolved |
| S2 | 19.380 | -0.483 | +2.51 | -1.24 | 0.83 | already lower |
| S23 | 19.866 | +0.003 | +2.87 | +1.35 | unresolved | unresolved |
| S103 | 20.008 | +0.145 | +3.47 | +3.28 | none | none |
| S186 | 20.127 | +0.264 | +4.54 | +4.44 | none | none |
| S314 | 20.053 | +0.190 | +4.78 | +5.14 | none | none |
| S250 | 20.307 | +0.444 | +5.87 | +6.24 | none | none |
| S509 | 19.260 | -0.603 | +7.19 | +8.33 | 1.91 | 2.21 |
| S508 | 20.785 | +0.922 | +9.77 | +10.55 | none | none |

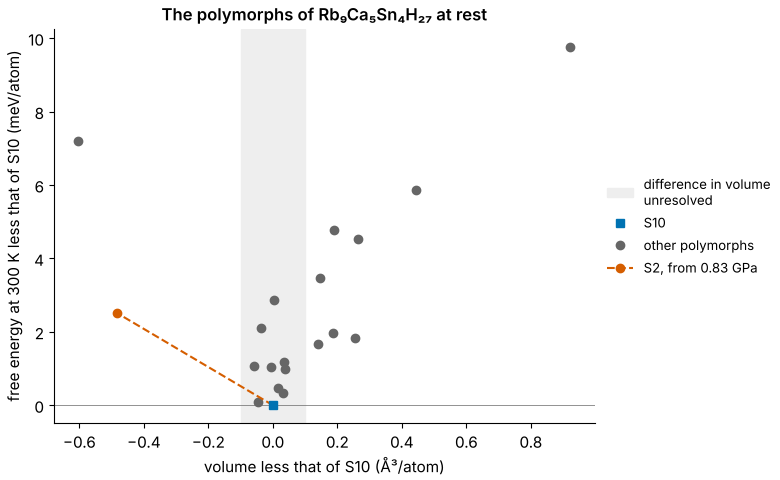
Each polymorph's free energy at 300 K against its static volume, both counted from those of S10. Pressure favours the points to the left. A dashed line leads to each polymorph that takes over, and its steepness is proportional to the pressure at which it does.

First order neglects that two polymorphs may compress differently, so it holds only at a pressure that is small beside the bulk modulus. That of S10, as Reuss's bound from its elastic tensor, is 13.3 GPa, and the order is followed to a fifth of it, 2.7 GPa. At 300 K, S2 takes over from S10 at 2.51/(0.483 × 6.2415) = 0.83 GPa. Moving their difference in volume by 0.099 either way makes that 0.69 to 1.05 GPa, and each meV per atom of error in their free energies moves it by 0.33 GPa. Allowing for a volume that is up to 0.099 Å³/atom smaller than calculated, S6 and F1 might overtake S10 below 0.83 GPa.

### How far to trust it

The thermal terms are the learned potential's and harmonic, which is poor for a polymorph with soft modes, and nothing here measures their error. The volumes are static ones at rest, so thermal expansion is left out. Only polymorphs that were calculated in DFT are compared, so a denser one that is high at rest would be missed, and so would decomposition into other compounds.
